# The orderings of CeTm3Ga2 on framework F2

CeTm3Ga2 is treated as an alloy, with no charges. This lists ways in which its elements can be arranged on one framework, each relaxed, atoms and cell together. These energies come from a learned interatomic potential, not from DFT, and are for static structures at zero pressure.

Framework F2 was taken from state S830. In its cell of 48 atoms, Ce and Tm share sites, which gives 10518300 arrangements. With the shared sites taken as alike it has space group Pnma, and 16 symmetry operations map the cell on itself. 1506 distinct ones were relaxed. A lattice cluster expansion proposed most of them, by importance sampling, but every energy is the potential's own.

The mean cell, in Å and degrees: a 8.745, b 9.064, c 17.565, α 90.0, β 90.0, γ 61.1
Its other atoms, in fractional coordinates:
Ga 0.999 0.752 0.193
Ga 0.750 0.749 0.694
Ga 0.249 0.255 0.306
Ga 0.002 0.246 0.808
Ga 0.756 0.738 0.444
Ga 0.245 0.260 0.554
Ga 0.994 0.763 0.946
Ga 0.007 0.236 0.053
Ga 0.498 0.752 0.193
Ga 0.251 0.750 0.693
Ga 0.746 0.255 0.307
Ga 0.502 0.247 0.809
Ga 0.256 0.738 0.446
Ga 0.744 0.263 0.554
Ga 0.494 0.761 0.947
Ga 0.507 0.237 0.053
The shared sites:
1 0.899 0.452 0.219
2 0.350 0.050 0.720
3 0.650 0.951 0.280
4 0.102 0.549 0.781
5 0.932 0.388 0.654
6 0.125 0.500 0.071
7 0.625 0.000 0.571
8 0.070 0.614 0.348
9 0.680 0.887 0.849
10 0.875 0.501 0.929
11 0.046 0.657 0.565
12 0.319 0.112 0.152
13 0.374 0.999 0.427
14 0.296 0.157 0.935
15 0.955 0.342 0.434
16 0.706 0.841 0.065
17 0.399 0.451 0.219
18 0.851 0.049 0.720
19 0.148 0.952 0.279
20 0.600 0.548 0.781
21 0.430 0.388 0.653
22 0.626 0.498 0.072
23 0.124 0.001 0.571
24 0.566 0.615 0.348
25 0.183 0.886 0.848
26 0.375 0.501 0.930
27 0.546 0.658 0.564
28 0.819 0.113 0.152
29 0.875 0.001 0.428
30 0.796 0.158 0.936
31 0.454 0.341 0.435
32 0.204 0.841 0.065

Each line gives the elements on the shared sites in that order, the space group before relaxing if it isn't P1, the number of arrangements that symmetry makes the same as this one, the relaxed volume in Å³/atom, and the energy in meV per atom above the lowest state of CeTm3Ga2 that the search found. These are the 100 lowest of the 1506, in no order.

Ce Tm Ce Ce Tm Tm Tm Tm Tm Tm Tm Tm Tm Tm Tm Ce Ce Tm Ce Ce Tm Tm Tm Tm Tm Tm Tm Tm Tm Tm Ce Tm, Cm, ×8, 25.65, +20.1
Tm Tm Ce Ce Tm Tm Tm Tm Tm Tm Tm Tm Tm Ce Tm Tm Ce Ce Ce Ce Tm Tm Tm Tm Tm Tm Tm Tm Tm Ce Tm Tm, ×16, 25.65, +18.2
Ce Ce Ce Ce Tm Tm Tm Tm Tm Tm Tm Tm Tm Tm Tm Tm Ce Tm Tm Ce Tm Tm Tm Tm Tm Tm Tm Tm Tm Ce Ce Tm, ×16, 25.64, +20.2
Ce Ce Tm Ce Tm Tm Tm Tm Tm Tm Tm Tm Tm Ce Tm Ce Ce Tm Tm Ce Tm Tm Tm Tm Tm Tm Tm Tm Tm Tm Tm Ce, Cm, ×8, 25.66, +18.7
Ce Tm Ce Tm Tm Tm Tm Tm Tm Ce Tm Tm Tm Tm Tm Tm Ce Ce Ce Ce Tm Ce Tm Tm Tm Tm Tm Tm Tm Tm Tm Tm, ×16, 25.37, +20.5
Ce Tm Ce Ce Tm Tm Tm Tm Tm Tm Tm Tm Tm Tm Tm Tm Ce Ce Ce Ce Tm Tm Tm Tm Tm Tm Tm Ce Tm Tm Tm Tm, Cm, ×8, 25.52, +17.8
Ce Ce Ce Ce Tm Tm Tm Tm Ce Tm Tm Tm Tm Tm Tm Tm Ce Ce Tm Tm Tm Tm Tm Tm Ce Tm Tm Tm Tm Tm Tm Tm, ×16, 25.38, +19.9
Tm Tm Ce Ce Tm Tm Tm Tm Tm Tm Tm Tm Tm Tm Tm Ce Ce Ce Ce Ce Tm Tm Tm Tm Tm Tm Tm Tm Tm Tm Tm Ce, ×16, 25.66, +19.7
Ce Ce Tm Tm Tm Tm Tm Tm Tm Tm Tm Tm Tm Ce Tm Ce Ce Ce Ce Ce Tm Tm Tm Tm Tm Tm Tm Tm Tm Tm Tm Tm, ×16, 25.65, +19.7
Ce Tm Ce Ce Ce Tm Tm Tm Tm Tm Tm Tm Tm Tm Tm Tm Ce Ce Ce Ce Tm Tm Tm Tm Tm Tm Tm Tm Tm Tm Tm Tm, ×16, 25.51, +17.8
Ce Ce Ce Ce Tm Tm Tm Tm Tm Tm Tm Tm Tm Tm Tm Tm Tm Tm Ce Ce Tm Tm Tm Tm Tm Tm Tm Tm Tm Ce Ce Tm, P21, ×8, 25.64, +19.9
Ce Tm Ce Ce Tm Tm Tm Tm Tm Tm Tm Tm Tm Tm Tm Tm Ce Tm Ce Ce Tm Tm Tm Tm Tm Ce Tm Tm Tm Tm Ce Tm, Cm, ×8, 25.53, +19.6
Ce Ce Tm Ce Tm Tm Tm Tm Tm Tm Ce Tm Tm Tm Tm Tm Ce Tm Ce Ce Ce Tm Tm Tm Tm Tm Tm Tm Tm Tm Tm Tm, ×16, 25.53, +20.2
Ce Tm Ce Ce Tm Tm Tm Tm Tm Tm Tm Tm Tm Tm Tm Tm Tm Ce Ce Ce Tm Tm Tm Tm Tm Ce Tm Tm Tm Ce Tm Tm, ×16, 25.52, +19.7
Ce Ce Ce Ce Tm Tm Tm Tm Tm Tm Tm Tm Tm Tm Tm Tm Ce Ce Ce Ce Tm Tm Tm Tm Tm Tm Tm Tm Tm Tm Tm Tm, Pnma, ×1, 25.59, +13.8
Ce Ce Ce Ce Tm Tm Tm Tm Tm Tm Tm Tm Tm Tm Tm Tm Ce Tm Ce Ce Tm Tm Tm Tm Tm Tm Tm Tm Ce Tm Tm Tm, Cm, ×8, 25.45, +17.1
Ce Ce Ce Ce Tm Tm Tm Tm Tm Tm Tm Ce Tm Tm Tm Tm Ce Ce Tm Ce Tm Tm Tm Tm Tm Tm Tm Tm Tm Tm Tm Tm, ×16, 25.55, +19.2
Ce Ce Ce Ce Tm Tm Tm Tm Tm Tm Tm Tm Tm Tm Tm Tm Ce Tm Ce Ce Tm Tm Tm Tm Tm Ce Tm Tm Tm Tm Tm Tm, ×16, 25.46, +16.6
Ce Tm Ce Ce Tm Tm Tm Tm Tm Tm Tm Tm Tm Tm Tm Tm Ce Ce Ce Ce Tm Tm Tm Ce Tm Tm Tm Tm Tm Tm Tm Tm, Cm, ×8, 25.52, +17.8
Ce Ce Ce Tm Tm Tm Tm Ce Tm Tm Tm Tm Tm Tm Tm Tm Ce Ce Ce Tm Tm Tm Tm Tm Tm Tm Tm Tm Tm Ce Tm Tm, Cm, ×8, 25.53, +20.3
Ce Ce Ce Tm Tm Tm Tm Tm Tm Tm Tm Tm Tm Ce Tm Tm Ce Tm Ce Ce Tm Tm Tm Tm Tm Tm Tm Tm Tm Tm Ce Tm, ×16, 25.66, +20.5
Tm Ce Ce Ce Tm Tm Tm Tm Tm Tm Tm Tm Tm Tm Tm Tm Tm Ce Ce Ce Tm Tm Tm Tm Tm Tm Tm Ce Tm Tm Tm Ce, ×16, 25.52, +19.9
Ce Ce Tm Ce Tm Tm Tm Ce Tm Tm Ce Tm Tm Tm Tm Tm Ce Ce Tm Ce Tm Tm Tm Tm Tm Tm Tm Tm Tm Tm Tm Tm, Cm, ×8, 25.51, +20.1
Ce Ce Ce Ce Tm Tm Tm Tm Tm Tm Tm Ce Tm Tm Tm Ce Tm Ce Ce Tm Tm Tm Tm Tm Tm Tm Tm Tm Tm Tm Tm Tm, ×16, 25.53, +19.9
Ce Tm Ce Ce Tm Tm Tm Tm Tm Tm Ce Tm Tm Tm Tm Tm Ce Tm Ce Ce Tm Tm Tm Tm Tm Tm Ce Tm Tm Tm Tm Tm, Pm, ×4, 25.64, +19.1
Ce Ce Ce Ce Tm Tm Tm Tm Tm Tm Tm Tm Tm Tm Tm Tm Ce Ce Ce Tm Tm Tm Tm Tm Tm Tm Tm Tm Ce Tm Tm Tm, Cm, ×8, 25.45, +17.0
Tm Ce Ce Ce Tm Tm Tm Tm Tm Tm Tm Tm Tm Tm Tm Tm Ce Ce Ce Tm Tm Tm Tm Tm Tm Tm Tm Ce Tm Tm Tm Ce, ×16, 25.53, +19.8
Ce Ce Ce Tm Tm Tm Tm Ce Tm Tm Tm Tm Tm Tm Tm Tm Ce Tm Ce Ce Tm Tm Tm Tm Tm Tm Tm Tm Tm Tm Ce Tm, ×16, 25.55, +20.3
Tm Tm Ce Ce Tm Tm Tm Tm Tm Tm Tm Tm Tm Tm Tm Ce Ce Ce Ce Ce Tm Tm Tm Tm Tm Tm Tm Tm Tm Tm Ce Tm, ×16, 25.65, +20.3
Ce Ce Ce Ce Tm Tm Tm Ce Tm Tm Tm Tm Tm Tm Tm Ce Ce Ce Tm Tm Tm Tm Tm Tm Tm Tm Tm Tm Tm Tm Tm Tm, ×16, 25.54, +20.1
Ce Tm Ce Ce Tm Tm Tm Tm Tm Tm Tm Tm Tm Tm Tm Tm Ce Ce Ce Ce Tm Tm Tm Tm Tm Tm Tm Tm Tm Tm Tm Ce, ×16, 25.63, +17.6
Tm Ce Ce Ce Tm Tm Tm Tm Tm Tm Tm Tm Tm Tm Ce Tm Tm Ce Ce Ce Tm Tm Tm Tm Tm Tm Ce Tm Tm Tm Tm Tm, ×16, 25.65, +18.9
Tm Ce Ce Ce Tm Tm Tm Tm Tm Tm Tm Tm Tm Tm Ce Tm Ce Ce Ce Tm Tm Tm Tm Tm Tm Tm Tm Tm Ce Tm Tm Tm, ×16, 25.52, +20.1
Ce Ce Ce Tm Tm Tm Tm Tm Tm Tm Tm Tm Tm Tm Tm Tm Ce Ce Ce Tm Tm Tm Tm Tm Tm Tm Ce Tm Tm Ce Tm Tm, Cm, ×8, 25.64, +19.6
Tm Ce Tm Ce Tm Tm Tm Tm Tm Tm Tm Tm Tm Ce Tm Ce Ce Ce Tm Ce Tm Tm Tm Tm Tm Tm Tm Tm Tm Tm Tm Ce, ×16, 25.67, +20.0
Ce Tm Ce Ce Tm Tm Tm Tm Tm Tm Tm Tm Tm Ce Tm Ce Tm Tm Ce Ce Tm Tm Tm Tm Tm Tm Tm Tm Tm Ce Tm Tm, Cm, ×8, 25.65, +18.7
Tm Ce Ce Ce Ce Tm Tm Tm Tm Tm Ce Tm Tm Tm Tm Tm Tm Ce Ce Ce Tm Tm Tm Tm Tm Tm Tm Tm Tm Tm Tm Tm, ×16, 25.55, +19.9
Ce Ce Ce Ce Tm Tm Ce Tm Tm Tm Tm Tm Tm Tm Tm Tm Tm Ce Ce Ce Tm Tm Tm Tm Tm Tm Tm Tm Tm Tm Tm Tm, Cm, ×8, 25.46, +17.1
Tm Ce Ce Ce Tm Tm Tm Tm Tm Tm Tm Tm Tm Ce Tm Tm Tm Ce Ce Ce Tm Tm Tm Tm Ce Tm Tm Tm Tm Tm Tm Tm, ×16, 25.54, +19.7
Ce Ce Ce Ce Tm Tm Tm Tm Tm Tm Tm Tm Tm Tm Ce Tm Tm Ce Ce Ce Tm Tm Tm Tm Tm Tm Tm Tm Tm Tm Tm Tm, Cm, ×8, 25.62, +17.0
Ce Ce Ce Tm Tm Tm Tm Tm Tm Tm Tm Tm Tm Tm Tm Tm Ce Ce Ce Tm Tm Ce Tm Tm Tm Tm Tm Ce Tm Tm Tm Tm, Cm, ×8, 25.32, +19.2
Tm Ce Ce Ce Tm Tm Tm Tm Tm Tm Tm Tm Tm Ce Tm Tm Tm Ce Ce Ce Tm Tm Tm Tm Tm Tm Ce Tm Tm Tm Tm Tm, Cm, ×8, 25.65, +20.1
Tm Ce Ce Ce Ce Tm Tm Tm Tm Tm Tm Tm Tm Tm Tm Tm Tm Ce Ce Ce Tm Tm Tm Tm Tm Tm Tm Tm Tm Ce Tm Tm, ×16, 25.55, +20.1
Ce Ce Ce Ce Tm Tm Tm Tm Tm Tm Tm Tm Tm Ce Tm Tm Tm Tm Ce Ce Ce Tm Tm Tm Tm Tm Tm Tm Tm Tm Tm Tm, ×16, 25.54, +20.1
Tm Ce Tm Ce Tm Tm Tm Tm Tm Tm Tm Tm Tm Tm Ce Tm Ce Ce Ce Ce Tm Tm Tm Tm Tm Tm Tm Tm Tm Tm Tm Ce, Cm, ×8, 25.65, +20.3
Ce Ce Ce Ce Tm Tm Tm Tm Tm Tm Tm Tm Tm Tm Tm Tm Ce Ce Tm Ce Tm Tm Tm Tm Ce Tm Tm Tm Tm Tm Tm Tm, Cm, ×8, 25.52, +17.8
Ce Ce Ce Tm Tm Ce Tm Tm Tm Tm Tm Tm Tm Tm Tm Tm Ce Ce Tm Ce Tm Ce Tm Tm Tm Tm Tm Tm Tm Tm Tm Tm, ×16, 25.35, +19.7
Ce Ce Ce Ce Tm Tm Tm Tm Tm Tm Tm Tm Tm Tm Tm Tm Ce Tm Tm Ce Tm Tm Tm Tm Tm Tm Tm Tm Tm Ce Tm Ce, P-1, ×8, 25.64, +19.4
Ce Ce Ce Ce Tm Tm Tm Tm Tm Tm Tm Tm Tm Tm Tm Tm Ce Tm Ce Ce Tm Tm Tm Ce Tm Tm Tm Tm Tm Tm Tm Tm, Cm, ×8, 25.52, +18.0
Tm Ce Ce Ce Tm Tm Tm Tm Tm Tm Tm Tm Tm Tm Ce Tm Tm Tm Ce Ce Tm Tm Tm Tm Tm Tm Tm Tm Ce Tm Ce Tm, Cm, ×8, 25.53, +19.3
Ce Ce Ce Ce Tm Ce Tm Tm Tm Tm Tm Tm Tm Tm Tm Ce Ce Ce Tm Tm Tm Tm Tm Tm Tm Tm Tm Tm Tm Tm Tm Tm, ×16, 25.53, +19.5
Ce Ce Tm Tm Tm Tm Tm Tm Tm Tm Tm Tm Tm Tm Ce Tm Ce Ce Ce Ce Tm Tm Tm Ce Tm Tm Tm Tm Tm Tm Tm Tm, ×16, 25.53, +20.1
Tm Ce Ce Tm Tm Tm Tm Tm Tm Tm Tm Tm Tm Tm Ce Tm Tm Ce Ce Ce Tm Tm Tm Tm Tm Tm Tm Tm Tm Tm Ce Ce, ×16, 25.65, +20.4
Ce Ce Ce Tm Tm Tm Tm Tm Tm Tm Tm Tm Tm Tm Ce Tm Ce Ce Ce Tm Tm Tm Ce Tm Tm Tm Tm Tm Tm Tm Tm Tm, Cm, ×8, 25.52, +20.0
Ce Ce Ce Ce Tm Tm Tm Tm Tm Tm Ce Tm Tm Tm Tm Tm Ce Tm Ce Tm Tm Tm Tm Tm Tm Tm Ce Tm Tm Tm Tm Tm, Cm, ×8, 25.65, +19.1
Ce Ce Ce Ce Tm Tm Tm Tm Tm Tm Tm Tm Tm Tm Tm Tm Ce Tm Ce Ce Tm Tm Tm Tm Tm Tm Tm Tm Tm Ce Tm Tm, Cm, ×8, 25.62, +17.3
Tm Ce Ce Ce Tm Tm Tm Tm Tm Tm Tm Tm Tm Ce Tm Tm Ce Ce Tm Ce Tm Tm Tm Tm Tm Tm Tm Tm Tm Ce Tm Tm, Cm, ×8, 25.67, +19.3
Ce Ce Ce Tm Tm Tm Ce Tm Tm Tm Tm Tm Tm Tm Tm Tm Ce Ce Ce Tm Tm Tm Ce Tm Tm Tm Tm Tm Tm Tm Tm Tm, Pm, ×4, 25.35, +18.1
Tm Ce Tm Ce Tm Tm Tm Tm Tm Tm Tm Tm Ce Tm Tm Tm Ce Ce Ce Ce Tm Tm Tm Tm Tm Tm Tm Tm Tm Tm Ce Tm, ×16, 25.55, +20.4
Ce Ce Tm Tm Tm Tm Tm Tm Tm Tm Tm Tm Tm Tm Tm Tm Ce Ce Ce Ce Tm Tm Tm Tm Tm Tm Ce Tm Tm Tm Ce Tm, ×16, 25.65, +19.5
Tm Ce Ce Ce Tm Tm Tm Tm Tm Tm Tm Tm Tm Ce Tm Tm Tm Ce Ce Ce Tm Tm Tm Tm Tm Tm Tm Tm Tm Ce Tm Tm, Pm, ×4, 25.65, +18.1
Tm Ce Ce Tm Tm Tm Tm Tm Tm Tm Tm Tm Tm Tm Tm Tm Ce Ce Ce Ce Tm Tm Tm Tm Tm Tm Tm Tm Tm Ce Ce Tm, ×16, 25.65, +20.0
Tm Ce Ce Ce Tm Tm Tm Tm Tm Tm Tm Tm Ce Tm Tm Tm Ce Tm Ce Ce Tm Tm Tm Tm Tm Ce Tm Tm Tm Tm Tm Tm, P21, ×8, 25.34, +19.4
Tm Ce Ce Ce Tm Tm Tm Tm Tm Tm Tm Tm Tm Tm Tm Tm Ce Ce Ce Ce Tm Tm Tm Tm Tm Tm Tm Tm Tm Tm Tm Ce, Cm, ×8, 25.63, +17.5
Ce Ce Ce Ce Tm Tm Tm Tm Tm Tm Ce Tm Tm Ce Tm Tm Ce Ce Tm Tm Tm Tm Tm Tm Tm Tm Tm Tm Tm Tm Tm Tm, ×16, 25.65, +20.0
Ce Tm Ce Ce Tm Tm Tm Tm Tm Tm Ce Tm Tm Tm Tm Tm Ce Ce Tm Ce Tm Tm Tm Tm Tm Tm Tm Tm Tm Tm Ce Tm, P-1, ×8, 25.64, +19.2
Ce Ce Ce Ce Tm Tm Tm Tm Tm Tm Tm Tm Tm Tm Ce Tm Tm Ce Ce Tm Tm Tm Tm Tm Tm Tm Tm Tm Tm Ce Tm Tm, ×16, 25.65, +20.2
Tm Tm Ce Ce Tm Tm Tm Tm Tm Tm Tm Tm Tm Tm Ce Ce Ce Ce Ce Ce Tm Tm Tm Tm Tm Tm Tm Tm Tm Tm Tm Tm, ×16, 25.65, +20.5
Ce Ce Ce Tm Tm Tm Tm Tm Tm Tm Tm Tm Tm Tm Tm Tm Ce Tm Ce Ce Tm Tm Tm Tm Tm Tm Tm Ce Tm Tm Tm Ce, ×16, 25.55, +20.4
Ce Ce Ce Tm Tm Tm Tm Tm Tm Tm Tm Tm Tm Tm Tm Tm Ce Ce Ce Tm Tm Ce Ce Tm Tm Tm Tm Tm Tm Tm Tm Tm, ×16, 25.33, +18.8
Ce Ce Ce Ce Tm Tm Tm Tm Tm Tm Tm Tm Ce Tm Tm Ce Tm Ce Ce Tm Tm Tm Tm Tm Tm Tm Tm Tm Tm Tm Tm Tm, ×16, 25.52, +20.5
Tm Ce Ce Ce Tm Tm Tm Tm Tm Tm Ce Tm Tm Ce Tm Tm Ce Ce Ce Tm Tm Tm Tm Tm Tm Tm Tm Tm Tm Tm Tm Tm, ×16, 25.65, +19.9
Tm Ce Ce Tm Tm Tm Tm Tm Tm Tm Tm Tm Ce Tm Tm Tm Ce Ce Ce Ce Tm Tm Tm Tm Tm Tm Tm Tm Tm Tm Ce Tm, ×16, 25.52, +19.8
Tm Ce Ce Ce Tm Tm Tm Tm Tm Tm Tm Tm Tm Ce Tm Tm Ce Tm Ce Ce Tm Tm Tm Tm Tm Tm Tm Tm Tm Tm Tm Ce, ×16, 25.65, +19.2
Ce Tm Ce Ce Tm Tm Tm Tm Tm Tm Tm Tm Tm Tm Ce Tm Tm Ce Ce Ce Tm Tm Tm Tm Tm Ce Tm Tm Tm Tm Tm Tm, ×16, 25.51, +20.3
Ce Ce Ce Tm Tm Tm Tm Tm Tm Tm Tm Tm Tm Tm Ce Tm Tm Ce Ce Ce Tm Tm Tm Tm Tm Tm Ce Tm Tm Tm Tm Tm, P-1, ×8, 25.65, +18.9
Tm Ce Ce Ce Tm Tm Tm Tm Tm Tm Tm Tm Tm Tm Tm Tm Tm Ce Ce Ce Tm Tm Tm Tm Tm Ce Tm Tm Tm Tm Ce Tm, Cm, ×8, 25.51, +20.2
Ce Ce Ce Ce Tm Tm Tm Tm Tm Tm Tm Tm Tm Ce Tm Tm Ce Ce Tm Tm Tm Tm Tm Tm Tm Tm Tm Tm Tm Tm Tm Ce, ×16, 25.64, +19.5
Ce Ce Ce Tm Tm Tm Tm Tm Tm Tm Tm Tm Tm Tm Tm Ce Tm Ce Ce Tm Tm Tm Tm Tm Tm Tm Tm Tm Tm Ce Tm Ce, ×16, 25.66, +19.4
Ce Tm Ce Ce Tm Tm Tm Tm Tm Tm Tm Tm Tm Tm Tm Tm Ce Ce Ce Ce Tm Tm Ce Tm Tm Tm Tm Tm Tm Tm Tm Tm, ×16, 25.48, +17.4
Ce Ce Tm Tm Tm Tm Tm Tm Tm Tm Tm Tm Tm Tm Tm Tm Ce Ce Ce Ce Tm Tm Tm Tm Tm Tm Ce Tm Tm Tm Tm Ce, P21, ×8, 25.65, +19.3
Tm Ce Ce Ce Tm Tm Tm Tm Tm Tm Tm Tm Tm Ce Tm Tm Tm Ce Ce Ce Tm Tm Tm Tm Tm Tm Tm Tm Tm Tm Tm Ce, ×16, 25.64, +19.2
Ce Ce Ce Ce Ce Tm Tm Tm Tm Tm Tm Tm Tm Tm Tm Tm Tm Ce Tm Ce Tm Tm Tm Tm Tm Tm Ce Tm Tm Tm Tm Tm, ×16, 25.55, +20.4
Ce Ce Tm Ce Tm Tm Tm Tm Tm Tm Ce Tm Tm Tm Ce Tm Ce Tm Tm Ce Tm Tm Tm Tm Tm Tm Tm Tm Tm Tm Ce Tm, Cm, ×8, 25.65, +19.8
Ce Ce Ce Tm Tm Tm Tm Tm Tm Tm Tm Tm Tm Tm Tm Ce Ce Tm Ce Tm Tm Tm Tm Tm Tm Tm Tm Tm Tm Ce Tm Ce, Cm, ×8, 25.68, +20.4
Ce Tm Ce Ce Tm Tm Tm Tm Tm Tm Tm Tm Tm Tm Ce Tm Ce Ce Ce Tm Tm Tm Tm Tm Tm Tm Ce Tm Tm Tm Tm Tm, ×16, 25.66, +20.1
Tm Ce Ce Ce Tm Tm Tm Tm Tm Tm Tm Tm Tm Tm Tm Tm Ce Ce Ce Ce Tm Tm Tm Tm Tm Tm Tm Tm Tm Ce Tm Tm, ×16, 25.63, +17.3
Tm Ce Tm Ce Tm Tm Tm Tm Tm Tm Tm Tm Tm Ce Tm Ce Ce Tm Tm Ce Tm Tm Tm Tm Tm Tm Tm Tm Tm Ce Tm Ce, ×16, 25.69, +19.4
Ce Ce Ce Tm Tm Tm Tm Tm Tm Tm Tm Tm Tm Ce Tm Tm Ce Tm Ce Ce Tm Tm Tm Tm Tm Tm Ce Tm Tm Tm Tm Tm, Cm, ×8, 25.65, +20.2
Ce Tm Ce Ce Ce Tm Tm Tm Tm Tm Tm Tm Tm Tm Tm Tm Ce Tm Ce Ce Tm Tm Tm Tm Tm Tm Tm Tm Tm Tm Tm Ce, Cm, ×8, 25.52, +20.5
Ce Ce Tm Ce Tm Tm Tm Tm Tm Tm Ce Tm Tm Tm Tm Tm Ce Ce Tm Ce Tm Tm Tm Tm Tm Tm Tm Tm Tm Tm Tm Ce, ×16, 25.64, +19.3
Ce Ce Ce Tm Tm Tm Tm Tm Tm Tm Ce Tm Tm Tm Ce Tm Ce Ce Tm Tm Tm Tm Tm Tm Tm Tm Tm Tm Tm Tm Ce Tm, ×16, 25.66, +20.0
Ce Ce Tm Ce Tm Tm Tm Tm Tm Tm Tm Tm Tm Ce Tm Ce Tm Ce Ce Ce Tm Tm Tm Tm Tm Tm Tm Tm Tm Tm Tm Tm, ×16, 25.66, +19.8
Ce Tm Ce Ce Tm Tm Tm Tm Tm Tm Tm Tm Tm Ce Tm Ce Ce Ce Tm Ce Tm Tm Tm Tm Tm Tm Tm Tm Tm Tm Tm Tm, ×16, 25.64, +19.2
Ce Tm Ce Ce Tm Tm Tm Tm Tm Tm Tm Tm Tm Tm Tm Tm Ce Ce Tm Ce Ce Tm Tm Tm Tm Tm Ce Tm Tm Tm Tm Tm, ×16, 25.53, +20.2
Ce Ce Ce Ce Tm Tm Tm Tm Tm Tm Tm Tm Ce Tm Tm Tm Ce Tm Ce Ce Tm Tm Tm Tm Tm Tm Tm Tm Tm Tm Tm Tm, Cm, ×8, 25.45, +17.0
Ce Ce Ce Ce Tm Tm Tm Tm Tm Tm Tm Tm Tm Tm Tm Tm Ce Ce Ce Tm Tm Tm Tm Tm Tm Tm Tm Tm Tm Ce Tm Tm, Cm, ×8, 25.62, +17.7
Ce Ce Ce Tm Tm Tm Tm Tm Tm Tm Tm Tm Tm Tm Tm Ce Tm Ce Ce Tm Tm Tm Tm Tm Tm Tm Tm Ce Tm Tm Tm Ce, ×16, 25.57, +20.3
Tm Ce Ce Ce Tm Tm Tm Tm Tm Tm Tm Tm Tm Tm Ce Tm Ce Ce Ce Tm Tm Tm Tm Tm Tm Tm Tm Tm Tm Tm Ce Tm, ×16, 25.65, +18.6
Ce Ce Tm Ce Ce Tm Tm Tm Tm Tm Tm Tm Tm Tm Tm Tm Ce Ce Tm Ce Tm Tm Tm Tm Tm Tm Tm Tm Tm Tm Tm Ce, Cm, ×8, 25.53, +19.8

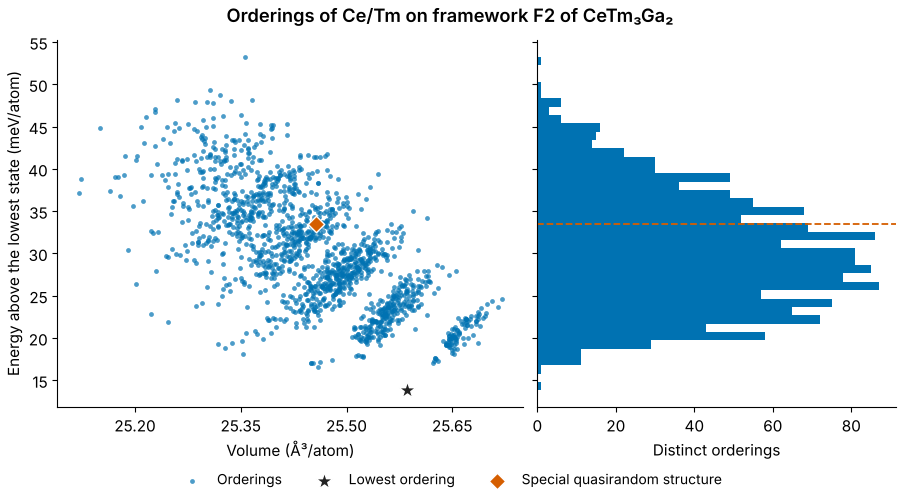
A sample of 1,506 orderings of Ce/Tm in the 48-atom cell of framework F2, weighted towards low energies, lies from +13.8 to +53.3 meV/atom once relaxed. The special quasirandom structure lies at +33.4.
